# Isotope shifts of the vibrations: Np4P3Cl7, polymorph S3

The nominal charges in Np4P3Cl7 are Np +4, P -3 and Cl -1.

The modes are from r²SCAN+rVV10 with a Hubbard U of 3.03 eV on Np, in our DFT code. The log of the vibrations tells of the spins and the U.

Changing an isotope changes the masses and leaves the force constants alone, so the shifts show which atoms each line belongs to. The dynamical matrix was built again from the force constants that were calculated for the vibrations at Γ, with each of the elements below in turn given another mass, and modes were paired by the overlap of their eigenvectors. A star marks a pair whose squared overlap is under 0.7, where the new mass mixes neighbouring modes and the shift means little. The masses are physical constants.

| Element | Usual mass (amu) | Substituted mass (amu) |
| --- | --- | --- |
| Cl | 35.450 | 36.966 |

| cm⁻¹ | Symmetry | Cl's share (%), and shift with ³⁷Cl (cm⁻¹) |
| --- | --- | --- |
| 19.8 | A″ | 14, -0.06 |
| 23.9 | A′ | 16, -0.08 |
| 32.4 | A′ | 16, -0.11 |
| 35.4 | A″ | 18, -0.14 |
| 36.4 | A″ | 20, -0.15 |
| 45.3 | A″ | 11, -0.11 |
| 46.2 | A′ | 15, -0.15 |
| 50.9 | A″ | 12, -0.13 |
| 51.6 | A′ | 14, -0.15 |
| 55.2 | A′ | 11, -0.13 |
| 56.7 | A″ | 10, -0.13 |
| 58.1 | A′ | 14, -0.17 |
| 61.4 | A″ | 11, -0.15 |
| 61.8 | A′ | 14, -0.18 |
| 63.8 | A″ | 12, -0.16 |
| 71.7 | A″ | 49, -0.75 |
| 76.6 | A′ | 34, -0.62 |
| 80.1 | A′ | 65, -1.01 |
| 80.2 | A″ | 9, -0.15 |
| 84.9 | A′ | 13, -0.26 |
| 88.5 | A″ | 66, -1.22 |
| 90.0 | A′ | 69, -1.37 |
| 90.1 | A″ | 85, -1.58 |
| 91.3 | A′ | 61, -1.05 |
| 92.7 | A″ | 28, -0.54 |
| 103.4 | A″ | 68, -1.43 |
| 105.9 | A′ | 60, -1.31 |
| 117.1 | A′ | 85, -2.06 |
| 119.3 | A″ | 90, -2.23 |
| 130.7 | A″ | 81, -2.23 |
| 133.0 | A′ | 88, -2.44 |
| 146.8 | A′ | 54, -1.70 |
| 149.8 | A″ | 54, -1.75 |
| 154.6 | A′ | 92, -2.93 |
| 154.8 | A″ | 83, -2.76 |
| 155.2 | A″ | 87, -2.72 |
| 159.1 | A′ | 77, -2.59 |
| 163.1 | A″ | 72, -2.43 |
| 165.0 | A′ | 45, -0.95* |
| 165.3 | A′ | 64, -2.80* |
| 168.7 | A″ | 83, -2.93 |
| 170.4 | A′ | 82, -2.91 |
| 173.9 | A″ | 58, -2.27 |
| 175.4 | A″ | 88, -3.09 |
| 177.1 | A′ | 93, -3.39 |
| 179.1 | A″ | 73, -2.66 |
| 180.6 | A′ | 61, -2.39 |
| 183.4 | A′ | 74, -2.64 |
| 185.6 | A″ | 70, -2.67 |
| 191.1 | A′ | 93, -3.68 |
| 191.5 | A″ | 85, -3.29 |
| 197.2 | A′ | 85, -3.50 |
| 198.6 | A′ | 87, -3.56 |
| 198.6 | A″ | 93, -3.83 |
| 200.6 | A′ | 71, -3.05 |
| 204.0 | A″ | 75, -3.24 |
| 205.6 | A″ | 65, -3.01 |
| 207.9 | A′ | 27, 0.15* |
| 208.7 | A″ | 23, -0.75 |
| 209.5 | A′ | 65, -4.08* |
| 215.2 | A″ | 69, -3.19 |
| 215.9 | A′ | 85, -3.84 |
| 216.8 | A″ | 47, -2.42 |
| 217.7 | A′ | 34, -1.49 |
| 219.5 | A″ | 77, -2.90 |
| 223.3 | A′ | 76, -3.47 |
| 232.7 | A″ | 55, -2.99 |
| 237.7 | A′ | 23, -1.12 |
| 239.9 | A″ | 15, -0.67 |
| 240.0 | A′ | 13, -0.58 |
| 241.7 | A″ | 48, -2.11 |
| 250.5 | A″ | 86, -4.45 |
| 251.3 | A′ | 93, -4.78 |
| 253.9 | A′ | 84, -4.38 |
| 258.3 | A″ | 82, -4.36 |
| 278.6 | A′ | 11, -0.60 |
| 280.2 | A″ | 11, -0.58 |
| 465.4 | A′ | 0, -0.01 |
| 465.5 | A″ | 0, -0.01 |
| 510.3 | A′ | 0, -0.01 |
| 510.4 | A″ | 0, -0.01 |

For a small change of mass, or a mode that the element dominates, and unless the mode mixes with a near one of its own symmetry, a shift is close to ω[√(1 − s(1 − m/m′)) − 1], where m and m′ are the two masses and s is the element's share of the kinetic energy. That is exact for a diatomic molecule, and for any mode to first order in the change of mass. For the mode at 251 cm⁻¹ (A′) with ³⁷Cl that is 251.3 × [√(1 − 0.925 × 0.0410) − 1] = -4.81 cm⁻¹, against -4.78 from the whole matrix. The shifts are harmonic, and leave out the change of volume and the disorder of a mixture of isotopes.

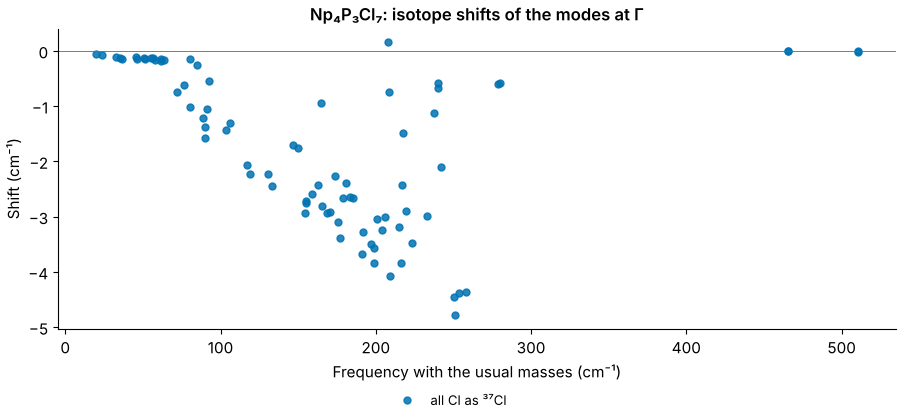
How far each real mode at Γ of polymorph S3 of Np4P3Cl7 moves when all atoms of one element are given another isotope's mass.
